# The search for the structures of MnSnN6O18

The nominal charges in MnSnN6O18 are Mn +4, Sn +2, N +5 and O -2. A search relaxed 26682 starts, in cells of up to 52 atoms, and found 3355 distinct states, numbered from the lowest. These energies come from a learned interatomic potential, not from DFT, and are for static structures at zero pressure. They are in meV per atom above the lowest state. A structure is given by its space group, its conventional cell in Å and degrees, and one atom of each site, with its Wyckoff position and fractional coordinates. Wave vectors and meshes refer to the primitive cell that was calculated, which isn't always the one printed. An atom's neighbours are those within 1.2 times the distance of its nearest, with each distance scaled by the two atoms' covalent radii, and any within the sum of those radii.

## The course of the search

Of the states, 9 lie within 5 meV/atom of the lowest, 66 within 10, 394 within 25, 675 within 50 and 1710 within 100. After the first search, 3 more lineages each began from starts of their own, and then all were merged. Before the merger the first search ended at 0.0 meV/atom, and the others at 0.0, 0.0 and +2.3. Of the single starts from known types or random cells, 4 relaxed straight to the lowest state, or were merged with one that did; a search can also get there by changing other states. Within 50 meV/atom of it, starts reached 670 states, 429 of them only once and 33 twice. By the Chao1 estimate about 2700 more in that range were missed.

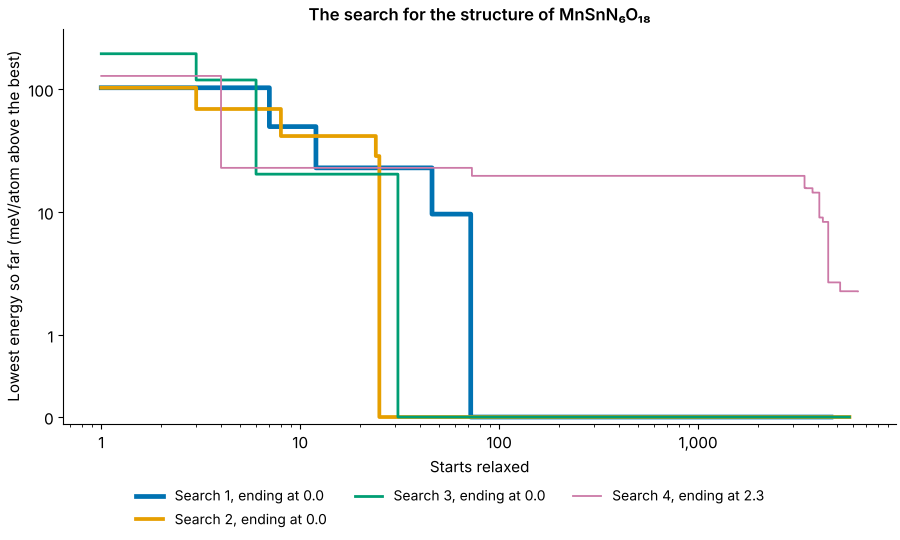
The lowest energy against the number of starts in 4 independent searches, which ended at 0.0, 0.0, 0.0 and 2.3 meV/atom above the lowest state. They were then merged, and 3,960 more starts, not shown, found nothing lower. The energy axis is linear up to 1 meV/atom and logarithmic above.

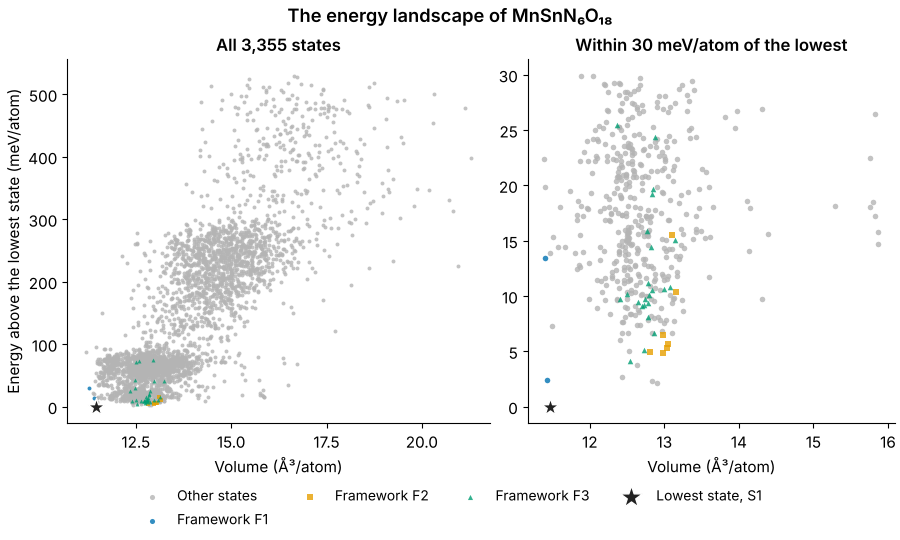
The energy and volume of the 3,355 states that the search relaxed fully, of which 455 lie within 30 meV/atom of the lowest. The lowest, S1, has space group P3 and 11.46 Å³/atom. Only the lower starts were followed to the end, so high states are under-counted. A framework's colour marks any state that loosely matches its geometry, in a cell of any size.

## The low-lying structures

S1, with 26 atoms in the cell that was calculated:
P3; a 8.197, b 8.197, c 5.122, α 90.0, β 90.0, γ 120.0
Mn 1b 0.333 0.667 0.099
Sn 1a 0.000 0.000 0.610
N 3d 0.330 0.328 0.864
N 3d 0.994 0.326 0.369
O 3d 0.498 0.402 0.877
O 3d 0.237 0.410 0.872
O 3d 0.413 0.174 0.380
O 3d 0.410 0.910 0.344
O 3d 0.093 0.237 0.381
O 3d 0.909 0.767 0.846
Mn has 6 O at 2.17 Å; Sn has 6 O at 2.06 Å; N has 3 O at 1.19–1.33 Å.
Volume 11.46 Å³/atom. Energy 0.0 meV/atom.
By those neighbours, no two Mn share an anion; no two Sn share an anion; no two N share an anion. All the bonds between cations and anions together form a three-dimensional network.

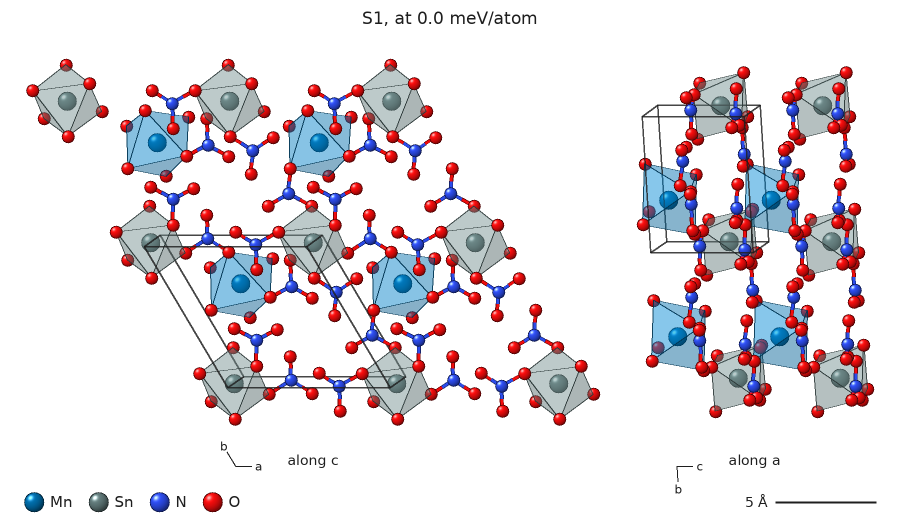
S1, at 0.0 meV/atom, seen along c (left) and along a (right), with its conventional cell outlined. Polyhedra are drawn round Mn and Sn.

S2, with 26 atoms in the cell that was calculated:
P-1; a 6.798, b 7.320, c 7.500, α 70.5, β 73.1, γ 79.9
Mn 1b 0.000 0.000 0.500
Sn 1e 0.500 0.500 0.000
N 2i 0.265 0.744 0.251
N 2i 0.856 0.289 0.156
N 2i 0.369 0.244 0.411
O 2i 0.748 0.874 0.463
O 2i 0.147 0.846 0.901
O 2i 0.855 0.380 0.676
O 2i 0.763 0.095 0.722
O 2i 0.221 0.535 0.929
O 2i 0.484 0.328 0.446
O 2i 0.367 0.271 0.230
O 2i 0.929 0.280 0.292
O 2i 0.444 0.714 0.134
Mn has 6 O at 2.16–2.21 Å; Sn has 6 O at 2.06–2.07 Å; N has 3 O at 1.20–1.32 Å.
Volume 12.90 Å³/atom. Energy +2.1 meV/atom.
By those neighbours, no two Mn share an anion; no two Sn share an anion; no two N share an anion. All the bonds between cations and anions together form a three-dimensional network.

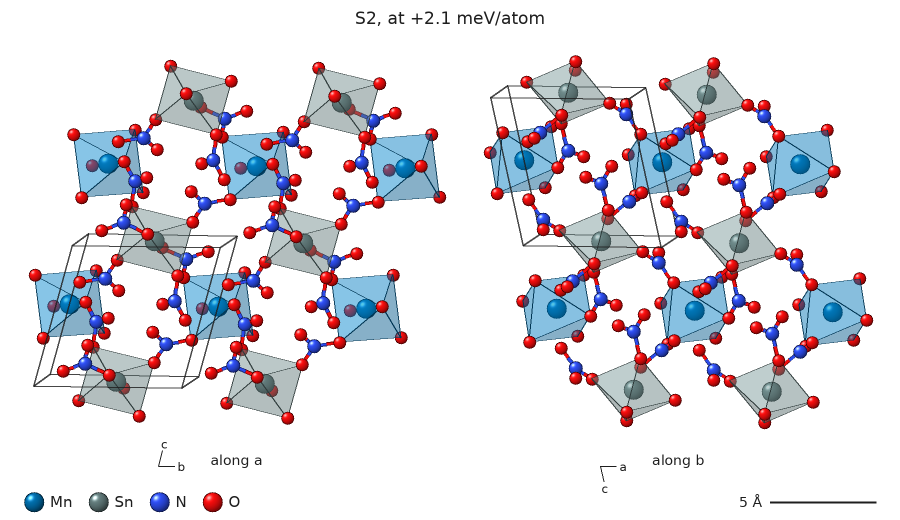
S2, at +2.1 meV/atom, seen along a (left) and along b (right), with its conventional cell outlined. Polyhedra are drawn round Mn and Sn.

S3, with 26 atoms in the cell that was calculated:
P-1; a 6.744, b 7.387, c 7.561, α 69.8, β 71.4, γ 79.1
Mn 1c 0.000 0.500 0.000
Sn 1f 0.500 0.000 0.500
N 2i 0.374 0.292 0.158
N 2i 0.154 0.762 0.570
N 2i 0.238 0.235 0.757
O 2i 0.736 0.933 0.274
O 2i 0.583 0.731 0.677
O 2i 0.728 0.103 0.562
O 2i 0.422 0.165 0.083
O 2i 0.157 0.724 0.743
O 2i 0.364 0.353 0.664
O 2i 0.052 0.687 0.515
O 2i 0.077 0.257 0.886
O 2i 0.284 0.453 0.092
Mn has 6 O at 2.16–2.18 Å; Sn has 6 O at 2.06–2.08 Å; N has 3 O at 1.20–1.32 Å.
Volume 12.83 Å³/atom. Energy +2.3 meV/atom.
By those neighbours, no two Mn share an anion; no two Sn share an anion; no two N share an anion. All the bonds between cations and anions together form a three-dimensional network.

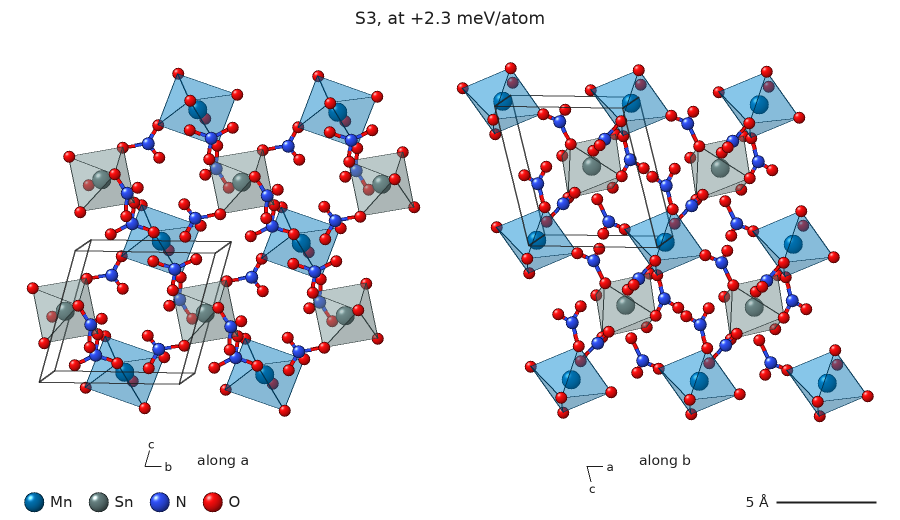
S3, at +2.3 meV/atom, seen along a (left) and along b (right), with its conventional cell outlined. Polyhedra are drawn round Mn and Sn.

S4, with 26 atoms in the cell that was calculated:
P3; a 8.233, b 8.233, c 5.060, α 90.0, β 90.0, γ 120.0
Mn 1a 0.000 0.000 0.622
Sn 1b 0.333 0.667 0.619
N 3d 0.657 0.999 0.861
N 3d 0.336 0.998 0.378
O 3d 0.831 0.076 0.865
O 3d 0.571 0.081 0.870
O 3d 0.746 0.840 0.390
O 3d 0.736 0.571 0.359
O 3d 0.422 0.899 0.380
O 3d 0.245 0.433 0.854
Mn has 6 O at 2.17 Å; Sn has 6 O at 2.06 Å; N has 3 O at 1.19–1.33 Å.
Volume 11.43 Å³/atom. Energy +2.4 meV/atom.
By those neighbours, no two Mn share an anion; no two Sn share an anion; no two N share an anion. All the bonds between cations and anions together form sheets.

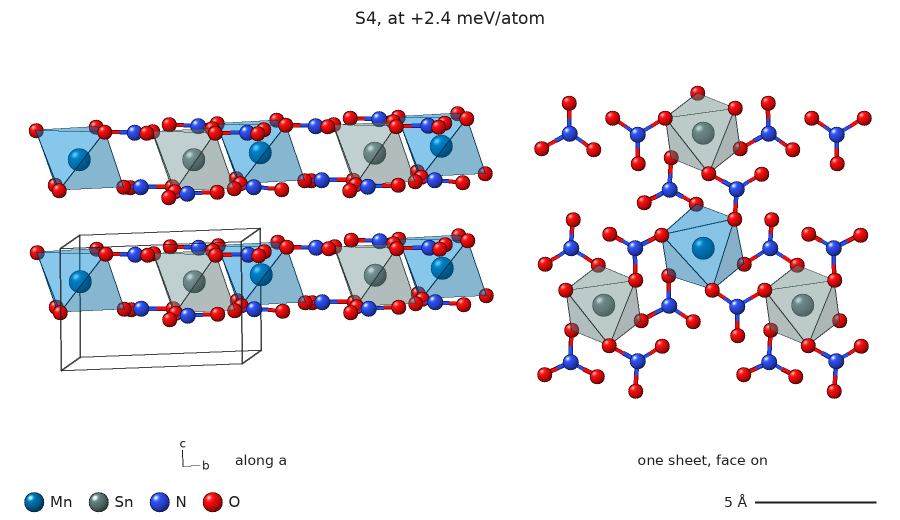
S4, at +2.4 meV/atom, seen along a (left) and as one sheet, face on (right), with its conventional cell outlined. Polyhedra are drawn round Mn and Sn.

S5, with 26 atoms in the cell that was calculated:
P-1; a 7.148, b 7.173, c 7.605, α 63.0, β 72.1, γ 71.4
Mn 1f 0.500 0.000 0.500
Sn 1c 0.000 0.500 0.000
N 2i 0.739 0.789 0.204
N 2i 0.832 0.240 0.426
N 2i 0.675 0.550 0.806
O 2i 0.589 0.658 0.661
O 2i 0.682 0.363 0.905
O 2i 0.618 0.682 0.251
O 2i 0.093 0.662 0.530
O 2i 0.256 0.906 0.450
O 2i 0.287 0.057 0.753
O 2i 0.082 0.252 0.904
O 2i 0.160 0.717 0.763
O 2i 0.238 0.343 0.150
Mn has 6 O at 2.16–2.24 Å; Sn has 6 O at 2.07 Å; N has 3 O at 1.20–1.32 Å.
Volume 12.43 Å³/atom. Energy +2.7 meV/atom.
By those neighbours, no two Mn share an anion; no two Sn share an anion; no two N share an anion. All the bonds between cations and anions together form a three-dimensional network.

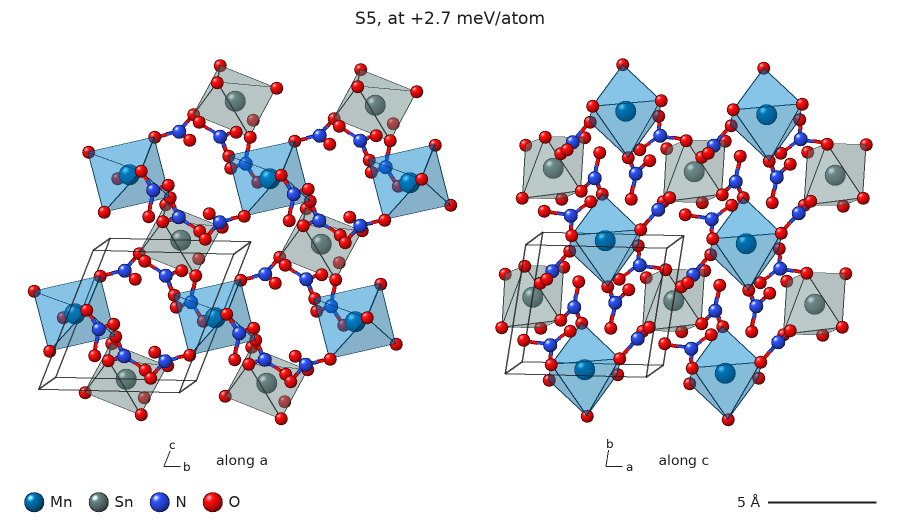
S5, at +2.7 meV/atom, seen along a (left) and along c (right), with its conventional cell outlined. Polyhedra are drawn round Mn and Sn.

S6, with 52 atoms in the cell that was calculated:
P1; a 7.389, b 9.022, c 10.364, α 93.8, β 107.2, γ 92.9
Mn 0.994 0.494 0.005
Mn 0.498 0.983 0.516
Sn 0.528 0.012 0.031
Sn 0.984 0.479 0.495
N 0.316 0.929 0.739
N 0.617 0.278 0.899
N 0.239 0.236 0.046
N 0.706 0.290 0.582
N 0.203 0.540 0.790
N 0.222 0.226 0.479
N 0.757 0.452 0.204
N 0.246 0.698 0.426
N 0.751 0.732 0.526
N 0.262 0.796 0.102
N 0.747 0.033 0.325
N 0.777 0.765 0.008
O 0.220 0.357 0.101
O 0.128 0.174 0.945
O 0.185 0.865 0.652
O 0.152 0.892 0.074
O 0.668 0.175 0.632
O 0.299 0.144 0.414
O 0.059 0.480 0.810
O 0.215 0.529 0.666
O 0.301 0.943 0.862
O 0.877 0.299 0.568
O 0.464 0.983 0.721
O 0.696 0.174 0.975
O 0.131 0.331 0.411
O 0.275 0.825 0.393
O 0.446 0.277 0.857
O 0.398 0.176 0.109
O 0.227 0.215 0.595
O 0.333 0.606 0.876
O 0.704 0.826 0.601
O 0.704 0.727 0.404
O 0.612 0.468 0.117
O 0.599 0.387 0.549
O 0.222 0.668 0.124
O 0.831 0.678 0.931
O 0.891 0.017 0.413
O 0.759 0.057 0.204
O 0.749 0.433 0.326
O 0.443 0.826 0.112
O 0.917 0.450 0.186
O 0.367 0.616 0.473
O 0.805 0.755 0.127
O 0.728 0.371 0.875
O 0.066 0.658 0.404
O 0.859 0.633 0.592
O 0.686 0.874 0.947
O 0.585 0.032 0.339
Mn has 6 O at 2.15–2.25 Å; Sn has 6 O at 2.05–2.09 Å; N has 3 O at 1.20–1.32 Å.
Volume 12.63 Å³/atom. Energy +3.8 meV/atom.
By those neighbours, no two Mn share an anion; no two Sn share an anion; no two N share an anion. All the bonds between cations and anions together form a three-dimensional network.

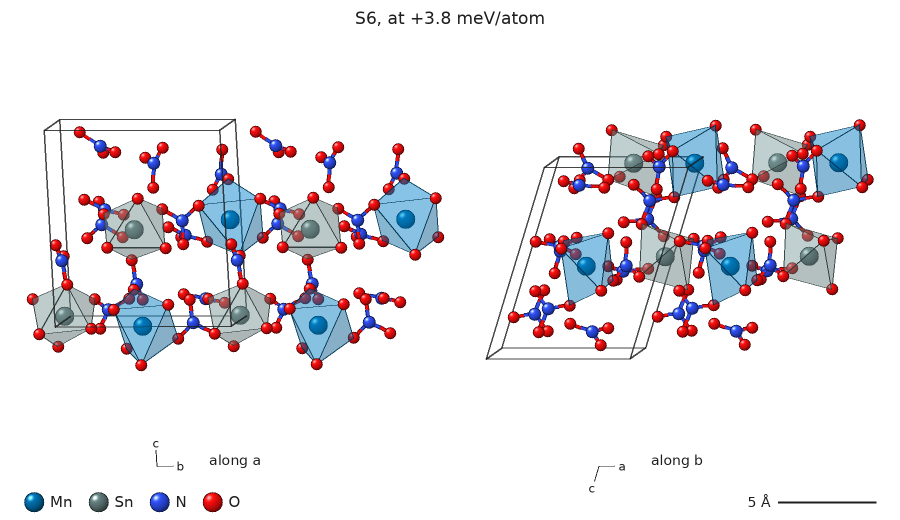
S6, at +3.8 meV/atom, seen along a (left) and along b (right), with its conventional cell outlined. Polyhedra are drawn round Mn and Sn.

S7, with 52 atoms in the cell that was calculated:
P1; a 7.372, b 9.003, c 10.141, α 93.5, β 103.4, γ 93.1
Mn 0.784 0.260 0.238
Mn 0.234 0.736 0.747
Sn 0.742 0.242 0.733
Sn 0.328 0.784 0.258
N 0.003 0.443 0.633
N 0.060 0.676 0.989
N 0.024 0.989 0.268
N 0.497 0.796 0.555
N 0.458 0.039 0.816
N 0.589 0.543 0.245
N 0.420 0.059 0.130
N 0.537 0.218 0.443
N 0.495 0.485 0.765
N 0.999 0.302 0.009
N 0.056 0.559 0.326
N 0.972 0.983 0.717
O 0.982 0.104 0.324
O 0.181 0.939 0.336
O 0.104 0.341 0.647
O 0.627 0.793 0.651
O 0.986 0.305 0.878
O 0.593 0.524 0.363
O 0.636 0.068 0.825
O 0.420 0.917 0.860
O 0.048 0.570 0.605
O 0.330 0.773 0.559
O 0.829 0.424 0.643
O 0.399 0.233 0.357
O 0.651 0.457 0.168
O 0.519 0.194 0.566
O 0.957 0.623 0.052
O 0.935 0.924 0.164
O 0.520 0.660 0.188
O 0.345 0.125 0.770
O 0.477 0.490 0.644
O 0.601 0.389 0.833
O 0.496 0.957 0.209
O 0.140 0.354 0.086
O 0.530 0.828 0.438
O 0.871 0.078 0.644
O 0.226 0.584 0.305
O 0.017 0.427 0.341
O 0.531 0.152 0.101
O 0.861 0.244 0.043
O 0.253 0.058 0.091
O 0.035 0.658 0.864
O 0.992 0.988 0.839
O 0.211 0.759 0.050
O 0.699 0.219 0.425
O 0.419 0.567 0.836
O 0.040 0.892 0.649
O 0.958 0.661 0.331
Mn has 6 O at 2.15–2.24 Å; Sn has 6 O at 2.04–2.09 Å; N has 3 O at 1.20–1.32 Å.
Volume 12.54 Å³/atom. Energy +4.1 meV/atom.
By those neighbours, no two Mn share an anion; no two Sn share an anion; no two N share an anion. All the bonds between cations and anions together form a three-dimensional network.

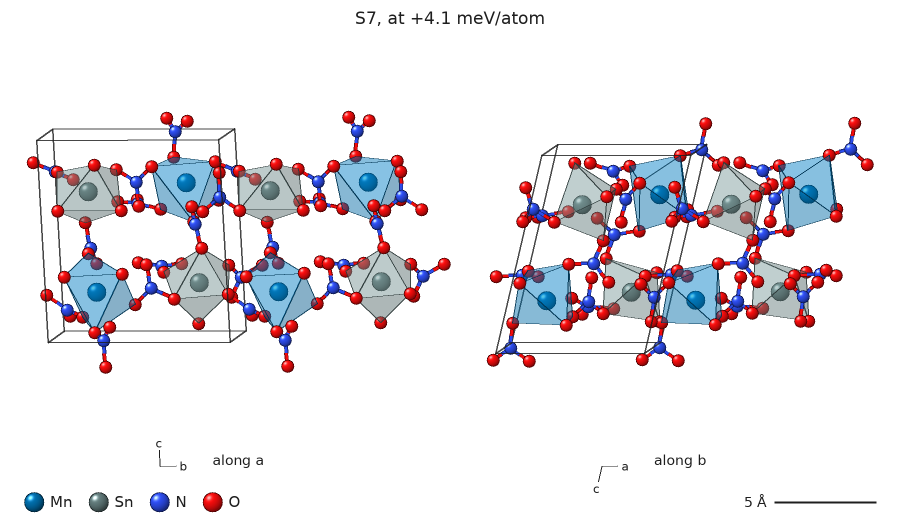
S7, at +4.1 meV/atom, seen along a (left) and along b (right), with its conventional cell outlined. Polyhedra are drawn round Mn and Sn.

S8, with 52 atoms in the cell that was calculated:
P1; a 6.768, b 8.616, c 12.074, α 87.9, β 74.3, γ 84.7
Mn 0.221 0.239 0.761
Mn 0.755 0.752 0.250
Sn 0.737 0.747 0.751
Sn 0.256 0.254 0.254
N 0.770 0.751 0.500
N 0.119 0.918 0.725
N 0.666 0.076 0.679
N 0.236 0.246 0.501
N 0.929 0.067 0.224
N 0.310 0.922 0.331
N 0.266 0.257 0.007
N 0.583 0.439 0.278
N 0.202 0.586 0.177
N 0.738 0.751 0.999
N 0.410 0.557 0.723
N 0.783 0.422 0.840
O 0.420 0.799 0.332
O 0.029 0.028 0.128
O 0.398 0.168 0.471
O 0.153 0.293 0.600
O 0.960 0.197 0.268
O 0.555 0.197 0.676
O 0.628 0.851 0.521
O 0.033 0.786 0.749
O 0.844 0.056 0.625
O 0.580 0.966 0.748
O 0.242 0.934 0.634
O 0.840 0.684 0.407
O 0.865 0.707 0.579
O 0.072 0.017 0.802
O 0.137 0.946 0.392
O 0.130 0.289 0.427
O 0.792 0.993 0.287
O 0.389 0.027 0.254
O 0.893 0.302 0.849
O 0.506 0.524 0.626
O 0.873 0.646 0.976
O 0.680 0.821 0.091
O 0.442 0.686 0.769
O 0.089 0.705 0.170
O 0.120 0.353 0.032
O 0.554 0.307 0.235
O 0.379 0.565 0.120
O 0.121 0.480 0.252
O 0.725 0.509 0.217
O 0.329 0.189 0.914
O 0.374 0.216 0.080
O 0.475 0.482 0.370
O 0.611 0.451 0.901
O 0.637 0.801 0.924
O 0.276 0.481 0.786
O 0.863 0.519 0.757
Mn has 6 O at 2.15–2.22 Å; Sn has 6 O at 2.06–2.08 Å; N has 3 O at 1.20–1.32 Å.
Volume 12.98 Å³/atom. Energy +4.9 meV/atom.
By those neighbours, no two Mn share an anion; no two Sn share an anion; no two N share an anion. All the bonds between cations and anions together form a three-dimensional network.

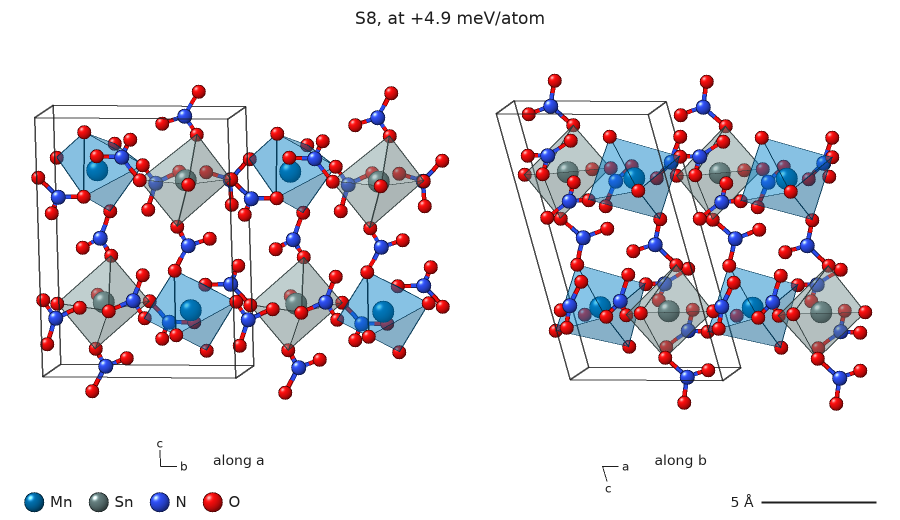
S8, at +4.9 meV/atom, seen along a (left) and along b (right), with its conventional cell outlined. Polyhedra are drawn round Mn and Sn.

S9, with 52 atoms in the cell that was calculated:
P1; a 7.424, b 7.433, c 13.313, α 90.3, β 105.1, γ 109.3
Mn 0.007 0.517 0.004
Mn 0.484 0.498 0.502
Sn 0.728 0.001 0.248
Sn 0.240 0.006 0.751
N 0.426 0.622 0.173
N 0.657 0.268 0.082
N 0.901 0.796 0.121
N 0.148 0.270 0.306
N 0.819 0.768 0.424
N 0.618 0.235 0.389
N 0.832 0.713 0.686
N 0.133 0.244 0.580
N 0.355 0.762 0.619
N 0.649 0.295 0.813
N 0.351 0.767 0.921
N 0.108 0.239 0.880
O 0.608 0.062 0.362
O 0.965 0.252 0.303
O 0.896 0.891 0.364
O 0.810 0.921 0.123
O 0.574 0.579 0.195
O 0.577 0.140 0.140
O 0.442 0.801 0.192
O 0.840 0.317 0.096
O 0.974 0.737 0.199
O 0.186 0.144 0.269
O 0.636 0.714 0.409
O 0.684 0.367 0.342
O 0.549 0.329 0.020
O 0.904 0.750 0.032
O 0.256 0.509 0.134
O 0.930 0.718 0.491
O 0.554 0.247 0.465
O 0.272 0.427 0.349
O 0.123 0.070 0.865
O 0.460 0.272 0.795
O 0.421 0.901 0.864
O 0.342 0.932 0.632
O 0.021 0.737 0.715
O 0.060 0.111 0.638
O 0.774 0.843 0.700
O 0.310 0.278 0.581
O 0.336 0.650 0.683
O 0.700 0.169 0.785
O 0.179 0.740 0.928
O 0.145 0.360 0.821
O 0.026 0.320 0.529
O 0.391 0.733 0.535
O 0.723 0.549 0.645
O 0.456 0.683 0.965
O 0.054 0.257 0.959
O 0.763 0.453 0.859
Mn has 6 O at 2.16–2.22 Å; Sn has 6 O at 2.06–2.08 Å; N has 3 O at 1.20–1.32 Å.
Volume 12.81 Å³/atom. Energy +4.9 meV/atom.
By those neighbours, no two Mn share an anion; no two Sn share an anion; no two N share an anion. All the bonds between cations and anions together form a three-dimensional network.

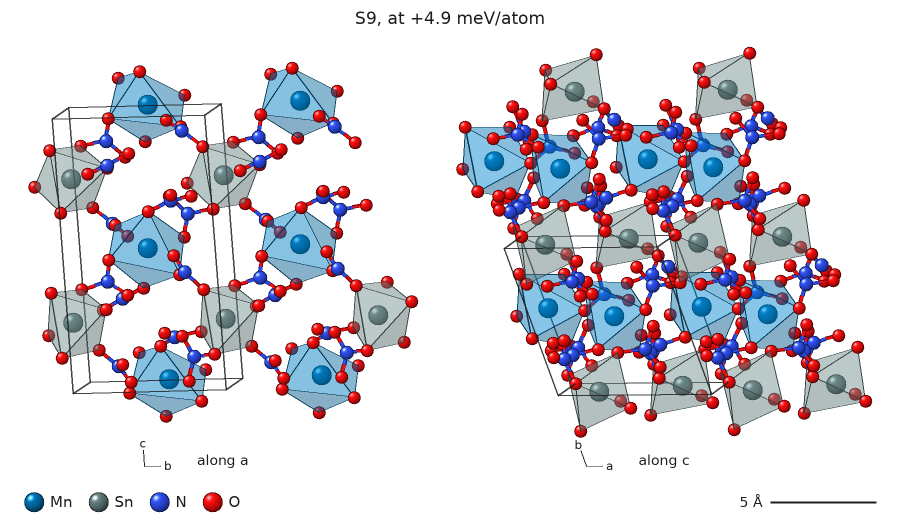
S9, at +4.9 meV/atom, seen along a (left) and along c (right), with its conventional cell outlined. Polyhedra are drawn round Mn and Sn.

S10, with 26 atoms in the cell that was calculated:
P-1; a 6.985, b 7.120, c 7.909, α 87.3, β 66.1, γ 66.1
Mn 1b 0.000 0.000 0.500
Sn 1c 0.000 0.500 0.000
N 2i 0.540 0.775 0.290
N 2i 0.110 0.816 0.118
N 2i 0.827 0.680 0.712
O 2i 0.742 0.667 0.612
O 2i 0.787 0.588 0.864
O 2i 0.711 0.590 0.251
O 2i 0.713 0.166 0.931
O 2i 0.941 0.236 0.011
O 2i 0.437 0.090 0.802
O 2i 0.361 0.792 0.426
O 2i 0.035 0.152 0.716
O 2i 0.049 0.226 0.311
Mn has 6 O at 2.18–2.21 Å; Sn has 6 O at 2.06–2.07 Å; N has 3 O at 1.20–1.32 Å.
Volume 12.52 Å³/atom. Energy +5.0 meV/atom.
By those neighbours, no two Mn share an anion; no two Sn share an anion; no two N share an anion. All the bonds between cations and anions together form a three-dimensional network.

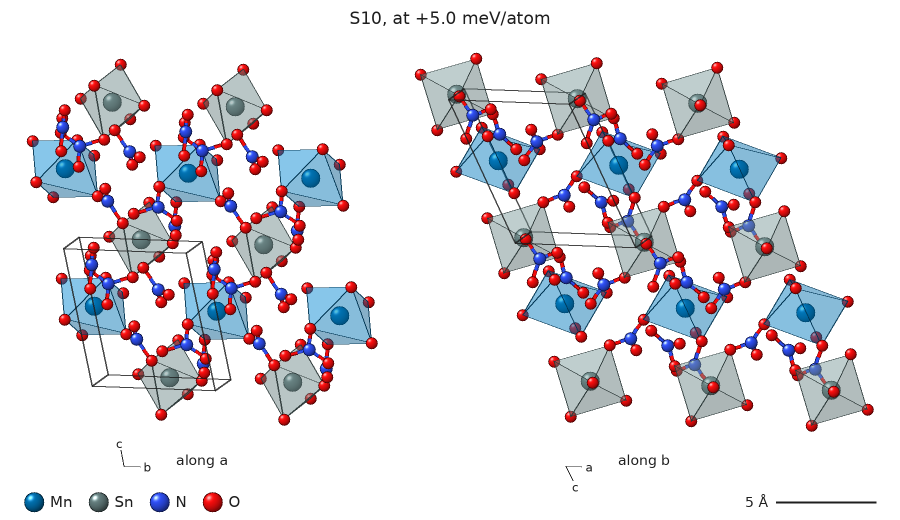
S10, at +5.0 meV/atom, seen along a (left) and along b (right), with its conventional cell outlined. Polyhedra are drawn round Mn and Sn.

S11, with 52 atoms in the cell that was calculated:
P1; a 7.617, b 8.591, c 10.436, α 87.4, β 76.9, γ 84.7
Mn 0.262 0.227 0.251
Mn 0.759 0.770 0.745
Sn 0.269 0.258 0.754
Sn 0.740 0.758 0.235
N 0.983 0.010 0.224
N 0.955 0.701 0.444
N 0.419 0.938 0.390
N 0.061 0.292 0.546
N 0.041 0.991 0.766
N 0.596 0.069 0.609
N 0.490 0.527 0.742
N 0.478 0.210 0.963
N 0.939 0.456 0.874
N 0.526 0.816 0.024
N 0.510 0.492 0.244
N 0.988 0.472 0.182
O 0.286 0.030 0.384
O 0.425 0.844 0.477
O 0.926 0.013 0.342
O 0.933 0.290 0.639
O 0.049 0.307 0.430
O 0.725 0.971 0.617
O 0.930 0.903 0.831
O 0.087 0.096 0.837
O 0.921 0.918 0.152
O 0.227 0.276 0.565
O 0.101 0.092 0.160
O 0.086 0.693 0.354
O 0.452 0.064 0.707
O 0.963 0.692 0.562
O 0.791 0.717 0.421
O 0.561 0.951 0.291
O 0.597 0.161 0.519
O 0.104 0.982 0.650
O 0.819 0.558 0.858
O 0.919 0.357 0.960
O 0.427 0.533 0.858
O 0.393 0.813 0.111
O 0.525 0.842 0.906
O 0.153 0.433 0.157
O 0.427 0.390 0.313
O 0.549 0.604 0.312
O 0.457 0.414 0.672
O 0.688 0.793 0.049
O 0.588 0.622 0.675
O 0.609 0.220 0.874
O 0.873 0.395 0.245
O 0.485 0.174 0.078
O 0.313 0.235 0.942
O 0.097 0.461 0.790
O 0.944 0.609 0.131
O 0.552 0.496 0.125
Mn has 6 O at 2.16–2.27 Å; Sn has 6 O at 2.06–2.08 Å; N has 3 O at 1.20–1.32 Å.
Volume 12.73 Å³/atom. Energy +5.2 meV/atom.
By those neighbours, no two Mn share an anion; no two Sn share an anion; no two N share an anion. All the bonds between cations and anions together form a three-dimensional network.

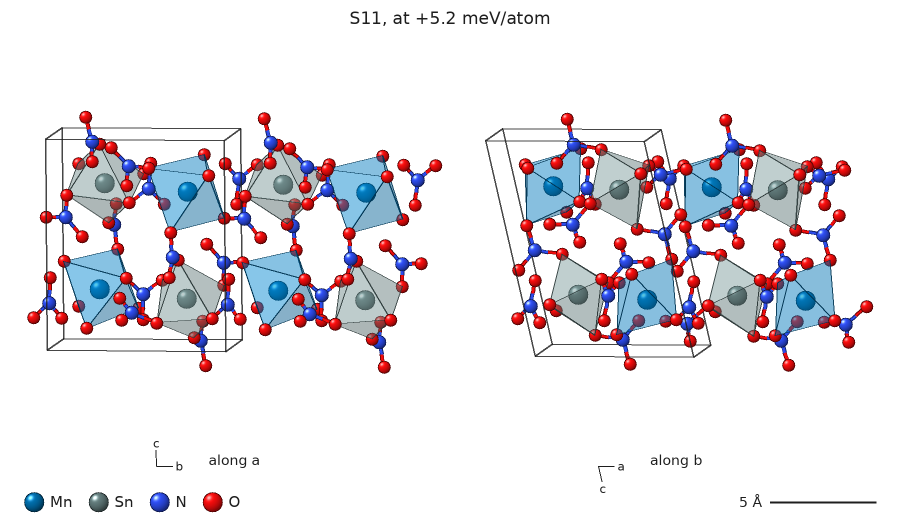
S11, at +5.2 meV/atom, seen along a (left) and along b (right), with its conventional cell outlined. Polyhedra are drawn round Mn and Sn.

S12, with 52 atoms in the cell that was calculated:
P1; a 6.903, b 8.482, c 12.068, α 88.8, β 74.5, γ 84.7
Mn 0.253 0.253 0.749
Mn 0.754 0.747 0.240
Sn 0.750 0.743 0.741
Sn 0.256 0.244 0.247
N 0.765 0.745 0.492
N 0.069 0.938 0.770
N 0.687 0.079 0.669
N 0.254 0.245 0.493
N 0.927 0.060 0.222
N 0.311 0.907 0.320
N 0.261 0.244 0.001
N 0.587 0.428 0.271
N 0.198 0.576 0.167
N 0.737 0.743 0.990
N 0.351 0.615 0.802
N 0.816 0.414 0.819
O 0.423 0.786 0.323
O 0.029 0.016 0.128
O 0.392 0.143 0.469
O 0.196 0.319 0.586
O 0.961 0.191 0.268
O 0.578 0.204 0.669
O 0.621 0.843 0.518
O 0.038 0.807 0.723
O 0.859 0.057 0.611
O 0.605 0.969 0.739
O 0.207 0.010 0.710
O 0.833 0.681 0.397
O 0.865 0.699 0.567
O 0.969 0.976 0.865
O 0.139 0.929 0.379
O 0.147 0.287 0.421
O 0.786 0.991 0.282
O 0.388 0.015 0.246
O 0.924 0.289 0.822
O 0.515 0.627 0.716
O 0.879 0.644 0.967
O 0.671 0.813 0.084
O 0.295 0.721 0.872
O 0.084 0.695 0.160
O 0.112 0.335 0.029
O 0.549 0.296 0.228
O 0.369 0.553 0.107
O 0.124 0.474 0.247
O 0.719 0.501 0.206
O 0.329 0.180 0.905
O 0.369 0.204 0.073
O 0.498 0.467 0.368
O 0.645 0.438 0.879
O 0.637 0.787 0.915
O 0.265 0.494 0.804
O 0.899 0.520 0.746
Mn has 6 O at 2.15–2.23 Å; Sn has 6 O at 2.06–2.08 Å; N has 3 O at 1.20–1.33 Å.
Volume 13.04 Å³/atom. Energy +5.3 meV/atom.
By those neighbours, no two Mn share an anion; no two Sn share an anion; no two N share an anion. All the bonds between cations and anions together form a three-dimensional network.

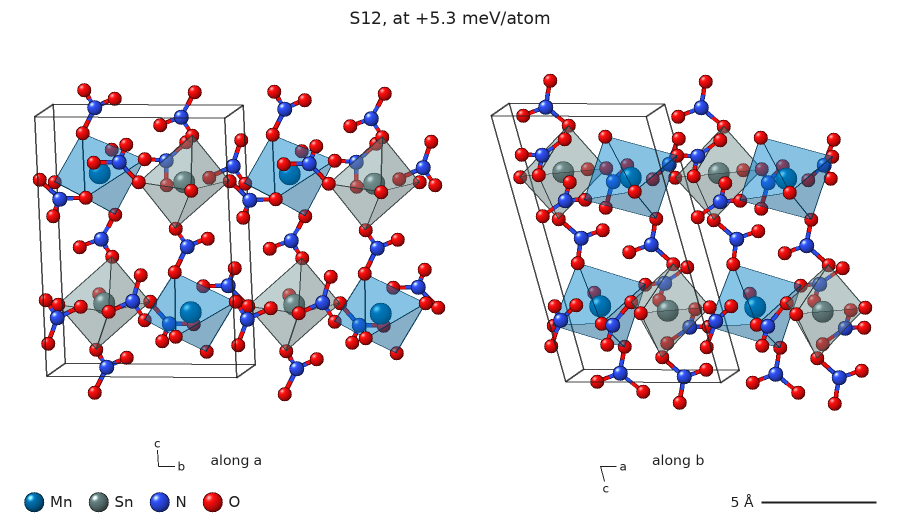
S12, at +5.3 meV/atom, seen along a (left) and along b (right), with its conventional cell outlined. Polyhedra are drawn round Mn and Sn.

S13, with 52 atoms in the cell that was calculated:
P1; a 6.758, b 8.635, c 12.052, α 88.0, β 75.6, γ 84.5
Mn 0.738 0.742 0.753
Mn 0.258 0.260 0.259
Sn 0.219 0.234 0.765
Sn 0.761 0.755 0.250
N 0.765 0.737 0.496
N 0.141 0.918 0.706
N 0.640 0.074 0.688
N 0.228 0.259 0.511
N 0.916 0.069 0.223
N 0.335 0.917 0.330
N 0.256 0.247 0.007
N 0.599 0.446 0.267
N 0.192 0.602 0.176
N 0.748 0.766 0.004
N 0.389 0.545 0.721
N 0.807 0.414 0.847
O 0.449 0.784 0.328
O 0.969 0.040 0.123
O 0.401 0.198 0.489
O 0.125 0.287 0.618
O 0.955 0.186 0.268
O 0.530 0.206 0.686
O 0.643 0.850 0.506
O 0.054 0.796 0.728
O 0.817 0.066 0.635
O 0.554 0.964 0.744
O 0.252 0.948 0.615
O 0.833 0.667 0.398
O 0.838 0.677 0.574
O 0.106 0.016 0.790
O 0.162 0.923 0.388
O 0.128 0.300 0.440
O 0.807 0.974 0.296
O 0.414 0.025 0.270
O 0.913 0.281 0.852
O 0.427 0.515 0.621
O 0.890 0.668 0.989
O 0.674 0.833 0.104
O 0.441 0.660 0.761
O 0.073 0.731 0.172
O 0.128 0.356 0.020
O 0.571 0.328 0.219
O 0.362 0.595 0.115
O 0.121 0.498 0.244
O 0.734 0.531 0.203
O 0.308 0.167 0.913
O 0.350 0.198 0.080
O 0.512 0.484 0.363
O 0.643 0.437 0.914
O 0.658 0.815 0.930
O 0.282 0.455 0.799
O 0.881 0.509 0.771
Mn has 6 O at 2.16–2.20 Å; Sn has 6 O at 2.05–2.08 Å; N has 3 O at 1.20–1.32 Å.
Volume 13.04 Å³/atom. Energy +5.6 meV/atom.
By those neighbours, no two Mn share an anion; no two Sn share an anion; no two N share an anion. All the bonds between cations and anions together form a three-dimensional network.

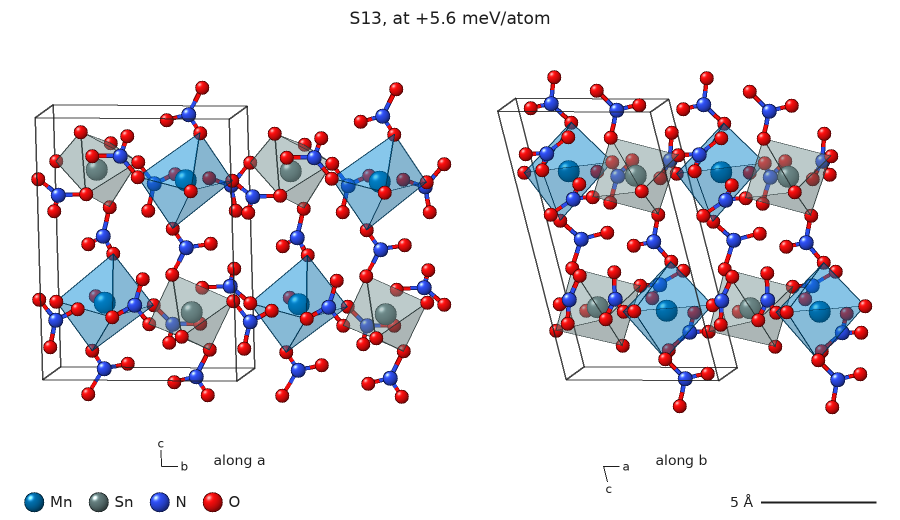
S13, at +5.6 meV/atom, seen along a (left) and along b (right), with its conventional cell outlined. Polyhedra are drawn round Mn and Sn.

S14, with 52 atoms in the cell that was calculated:
P1; a 7.253, b 8.592, c 10.543, α 90.7, β 98.3, γ 96.7
Mn 0.484 0.479 0.517
Mn 0.997 0.979 0.011
Sn 0.994 0.969 0.516
Sn 0.495 0.478 0.015
N 0.844 0.682 0.648
N 0.206 0.027 0.773
N 0.315 0.817 0.452
N 0.119 0.265 0.394
N 0.794 0.914 0.252
N 0.731 0.208 0.547
N 0.361 0.185 0.140
N 0.700 0.537 0.281
N 0.754 0.244 0.981
N 0.627 0.771 0.890
N 0.281 0.416 0.754
N 0.237 0.714 0.048
O 0.242 0.371 0.376
O 0.338 0.055 0.717
O 0.568 0.242 0.539
O 0.789 0.954 0.139
O 0.167 0.172 0.488
O 0.742 0.062 0.512
O 0.810 0.774 0.551
O 0.964 0.926 0.320
O 0.340 0.932 0.390
O 0.516 0.197 0.201
O 0.659 0.865 0.299
O 0.188 0.808 0.532
O 0.034 0.020 0.711
O 0.231 0.084 0.158
O 0.399 0.700 0.446
O 0.964 0.245 0.332
O 0.218 0.005 0.890
O 0.871 0.296 0.584
O 0.754 0.872 0.869
O 0.837 0.583 0.234
O 0.074 0.748 0.044
O 0.272 0.456 0.641
O 0.673 0.676 0.983
O 0.243 0.568 0.011
O 0.318 0.281 0.047
O 0.453 0.429 0.820
O 0.748 0.388 0.021
O 0.992 0.696 0.717
O 0.148 0.369 0.804
O 0.613 0.158 0.945
O 0.531 0.523 0.211
O 0.710 0.583 0.664
O 0.916 0.210 0.984
O 0.470 0.755 0.830
O 0.702 0.500 0.394
O 0.378 0.801 0.082
Mn has 6 O at 2.15–2.24 Å; Sn has 6 O at 2.06–2.09 Å; N has 3 O at 1.20–1.33 Å.
Volume 12.41 Å³/atom. Energy +6.0 meV/atom.
By those neighbours, no two Mn share an anion; no two Sn share an anion; no two N share an anion. All the bonds between cations and anions together form a three-dimensional network.

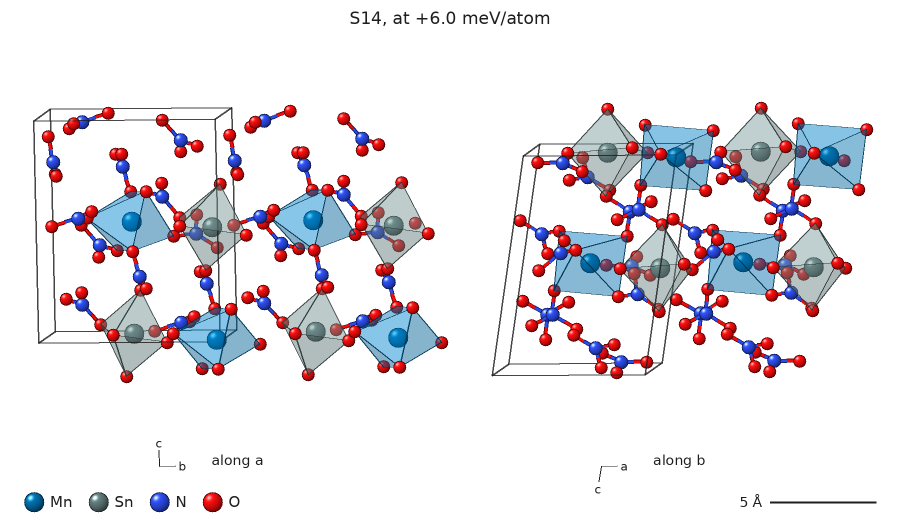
S14, at +6.0 meV/atom, seen along a (left) and along b (right), with its conventional cell outlined. Polyhedra are drawn round Mn and Sn.

S15, with 52 atoms in the cell that was calculated:
P1; a 6.823, b 7.400, c 14.285, α 100.0, β 102.2, γ 100.8
Mn 0.995 0.749 0.746
Mn 0.995 0.255 0.251
Sn 0.493 0.504 0.000
Sn 0.482 0.997 0.494
N 0.255 0.132 0.873
N 0.844 0.634 0.918
N 0.358 0.547 0.794
N 0.729 0.362 0.622
N 0.140 0.878 0.580
N 0.615 0.937 0.696
N 0.357 0.588 0.405
N 0.832 0.117 0.414
N 0.365 0.070 0.291
N 0.733 0.876 0.124
N 0.138 0.374 0.079
N 0.634 0.461 0.206
O 0.733 0.883 0.758
O 0.168 0.721 0.560
O 0.851 0.274 0.654
O 0.759 0.536 0.638
O 0.209 0.009 0.536
O 0.242 0.600 0.731
O 0.133 0.216 0.838
O 0.771 0.505 0.962
O 0.470 0.445 0.776
O 0.357 0.614 0.885
O 0.921 0.576 0.851
O 0.228 0.958 0.859
O 0.433 0.223 0.933
O 0.835 0.796 0.944
O 0.504 0.038 0.716
O 0.545 0.274 0.568
O 0.048 0.929 0.643
O 0.614 0.874 0.604
O 0.755 0.413 0.268
O 0.129 0.211 0.047
O 0.856 0.793 0.159
O 0.760 0.050 0.137
O 0.218 0.506 0.038
O 0.250 0.128 0.229
O 0.320 0.754 0.394
O 0.753 0.982 0.454
O 0.486 0.980 0.271
O 0.349 0.115 0.381
O 0.920 0.066 0.350
O 0.205 0.455 0.373
O 0.527 0.577 0.444
O 0.816 0.276 0.440
O 0.519 0.561 0.224
O 0.552 0.785 0.068
O 0.073 0.434 0.151
O 0.631 0.394 0.114
Mn has 6 O at 2.13–2.22 Å; Sn has 6 O at 2.05–2.09 Å; N has 3 O at 1.20–1.32 Å.
Volume 12.99 Å³/atom. Energy +6.5 meV/atom.
By those neighbours, no two Mn share an anion; no two Sn share an anion; no two N share an anion. All the bonds between cations and anions together form a three-dimensional network.

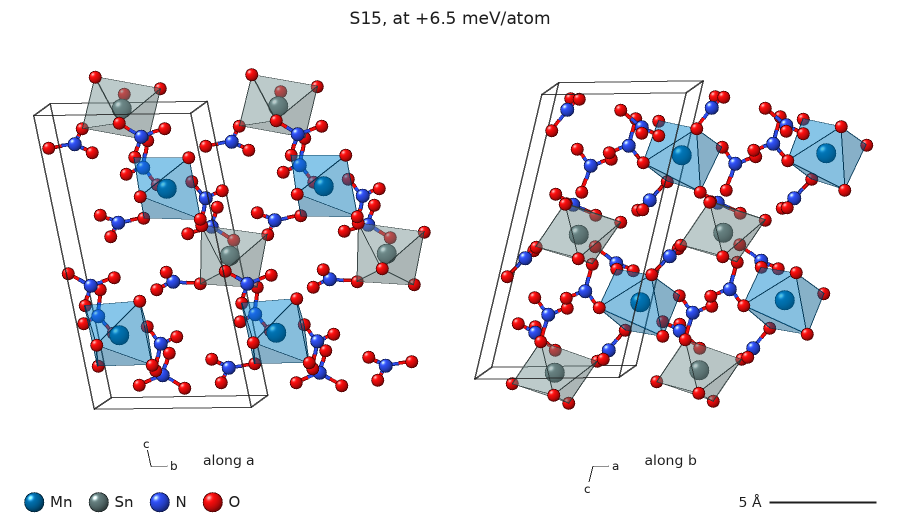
S15, at +6.5 meV/atom, seen along a (left) and along b (right), with its conventional cell outlined. Polyhedra are drawn round Mn and Sn.

S16, with 52 atoms in the cell that was calculated:
P1; a 7.184, b 7.876, c 12.623, α 95.2, β 103.1, γ 108.2
Mn 0.492 0.998 0.499
Mn 0.514 0.499 0.999
Sn 0.011 0.248 0.250
Sn 0.004 0.747 0.749
N 0.212 0.608 0.416
N 0.195 0.532 0.126
N 0.320 0.059 0.267
N 0.819 0.967 0.371
N 0.732 0.914 0.092
N 0.685 0.420 0.230
N 0.282 0.092 0.897
N 0.167 0.027 0.618
N 0.322 0.574 0.770
N 0.843 0.464 0.880
N 0.725 0.400 0.602
N 0.685 0.917 0.728
O 0.416 0.974 0.321
O 0.313 0.074 0.173
O 0.381 0.707 0.476
O 0.851 0.864 0.307
O 0.753 0.925 0.451
O 0.595 0.509 0.176
O 0.719 0.775 0.031
O 0.912 0.041 0.116
O 0.205 0.443 0.383
O 0.854 0.138 0.359
O 0.066 0.654 0.389
O 0.147 0.633 0.183
O 0.792 0.351 0.178
O 0.264 0.573 0.047
O 0.174 0.367 0.144
O 0.226 0.137 0.323
O 0.678 0.396 0.322
O 0.597 0.937 0.126
O 0.410 0.484 0.824
O 0.304 0.576 0.674
O 0.402 0.080 0.847
O 0.913 0.372 0.830
O 0.760 0.416 0.954
O 0.602 0.011 0.675
O 0.698 0.274 0.527
O 0.902 0.531 0.620
O 0.104 0.963 0.878
O 0.853 0.626 0.860
O 0.310 0.220 0.971
O 0.101 0.120 0.670
O 0.764 0.822 0.671
O 0.246 0.075 0.543
O 0.156 0.864 0.638
O 0.248 0.674 0.827
O 0.696 0.908 0.823
O 0.607 0.409 0.654
Mn has 6 O at 2.15–2.31 Å; Sn has 6 O at 2.05–2.09 Å; N has 3 O at 1.20–1.32 Å.
Volume 12.51 Å³/atom. Energy +6.6 meV/atom.
By those neighbours, no two Mn share an anion; no two Sn share an anion; no two N share an anion. All the bonds between cations and anions together form a three-dimensional network.

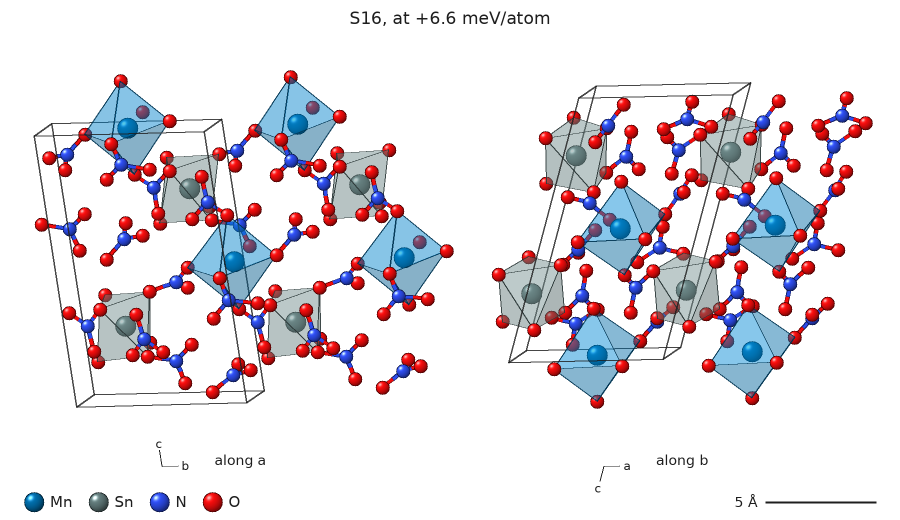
S16, at +6.6 meV/atom, seen along a (left) and along b (right), with its conventional cell outlined. Polyhedra are drawn round Mn and Sn.

S17, with 52 atoms in the cell that was calculated:
P1; a 7.209, b 7.677, c 13.938, α 103.7, β 93.8, γ 114.7
Mn 0.991 0.229 0.745
Mn 0.009 0.753 0.254
Sn 0.529 0.018 0.006
Sn 0.498 0.492 0.499
N 0.775 0.396 0.622
N 0.253 0.160 0.583
N 0.557 0.846 0.662
N 0.786 0.350 0.925
N 0.257 0.110 0.873
N 0.308 0.656 0.830
N 0.798 0.930 0.138
N 0.253 0.676 0.077
N 0.573 0.368 0.166
N 0.752 0.826 0.418
N 0.216 0.573 0.371
N 0.443 0.137 0.336
O 0.666 0.023 0.712
O 0.372 0.761 0.654
O 0.682 0.426 0.688
O 0.706 0.442 0.973
O 0.909 0.414 0.870
O 0.293 0.485 0.796
O 0.084 0.106 0.854
O 0.296 0.088 0.961
O 0.736 0.424 0.534
O 0.749 0.170 0.929
O 0.912 0.340 0.627
O 0.351 0.080 0.543
O 0.173 0.705 0.817
O 0.111 0.080 0.628
O 0.292 0.343 0.583
O 0.658 0.751 0.618
O 0.493 0.788 0.882
O 0.381 0.132 0.817
O 0.679 0.550 0.205
O 0.389 0.281 0.161
O 0.668 0.911 0.189
O 0.651 0.906 0.457
O 0.899 0.907 0.377
O 0.339 0.954 0.297
O 0.060 0.600 0.357
O 0.253 0.550 0.459
O 0.775 0.964 0.051
O 0.710 0.642 0.418
O 0.963 0.920 0.159
O 0.338 0.587 0.031
O 0.341 0.232 0.380
O 0.119 0.605 0.126
O 0.297 0.860 0.075
O 0.676 0.268 0.129
O 0.624 0.228 0.335
O 0.327 0.566 0.311
Mn has 6 O at 2.15–2.25 Å; Sn has 6 O at 2.06–2.08 Å; N has 3 O at 1.20–1.32 Å.
Volume 12.87 Å³/atom. Energy +6.7 meV/atom.
By those neighbours, no two Mn share an anion; no two Sn share an anion; no two N share an anion. All the bonds between cations and anions together form a three-dimensional network.

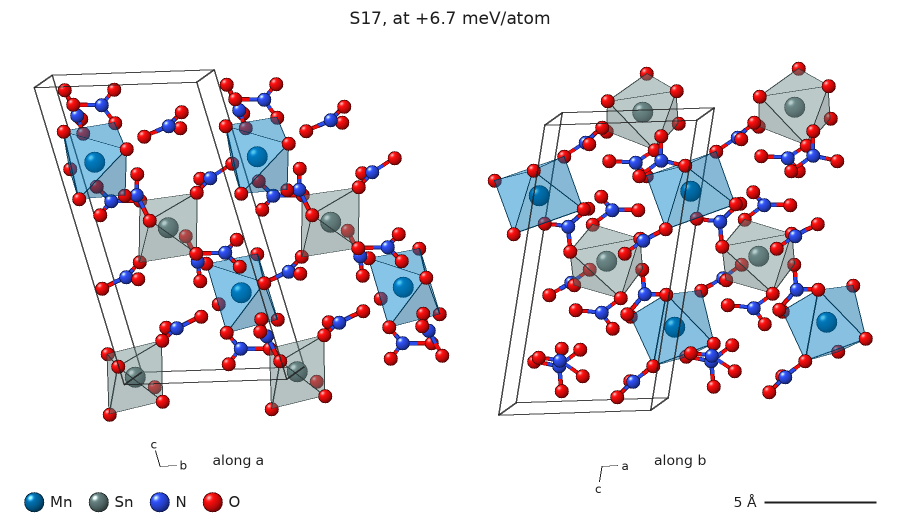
S17, at +6.7 meV/atom, seen along a (left) and along b (right), with its conventional cell outlined. Polyhedra are drawn round Mn and Sn.

S18, with 52 atoms in the cell that was calculated:
P1; a 7.551, b 8.950, c 10.453, α 89.9, β 75.0, γ 86.5
Mn 0.251 0.249 0.250
Mn 0.751 0.750 0.749
Sn 0.251 0.250 0.750
Sn 0.751 0.750 0.250
N 0.008 0.990 0.245
N 0.963 0.677 0.453
N 0.525 0.030 0.317
N 0.046 0.283 0.547
N 0.022 0.989 0.756
N 0.579 0.049 0.623
N 0.479 0.511 0.743
N 0.455 0.217 0.951
N 0.922 0.451 0.876
N 0.540 0.822 0.047
N 0.494 0.510 0.254
N 0.977 0.469 0.183
O 0.644 0.098 0.246
O 0.360 0.070 0.351
O 0.969 0.982 0.364
O 0.916 0.281 0.643
O 0.033 0.301 0.433
O 0.690 0.945 0.634
O 0.921 0.897 0.822
O 0.055 0.099 0.829
O 0.960 0.887 0.173
O 0.215 0.267 0.561
O 0.096 0.088 0.178
O 0.096 0.657 0.360
O 0.417 0.052 0.709
O 0.969 0.677 0.570
O 0.799 0.698 0.433
O 0.567 0.902 0.368
O 0.611 0.144 0.540
O 0.087 0.983 0.638
O 0.812 0.555 0.864
O 0.890 0.356 0.959
O 0.414 0.517 0.861
O 0.407 0.843 0.139
O 0.534 0.823 0.929
O 0.142 0.429 0.149
O 0.407 0.410 0.320
O 0.543 0.612 0.326
O 0.446 0.402 0.670
O 0.704 0.800 0.066
O 0.580 0.604 0.678
O 0.586 0.219 0.856
O 0.858 0.400 0.252
O 0.469 0.199 0.066
O 0.287 0.233 0.938
O 0.085 0.448 0.790
O 0.935 0.597 0.132
O 0.532 0.517 0.135
Mn has 6 O at 2.16–2.22 Å; Sn has 6 O at 2.05–2.09 Å; N has 3 O at 1.20–1.32 Å.
Volume 13.10 Å³/atom. Energy +6.7 meV/atom.
By those neighbours, no two Mn share an anion; no two Sn share an anion; no two N share an anion. All the bonds between cations and anions together form a three-dimensional network.

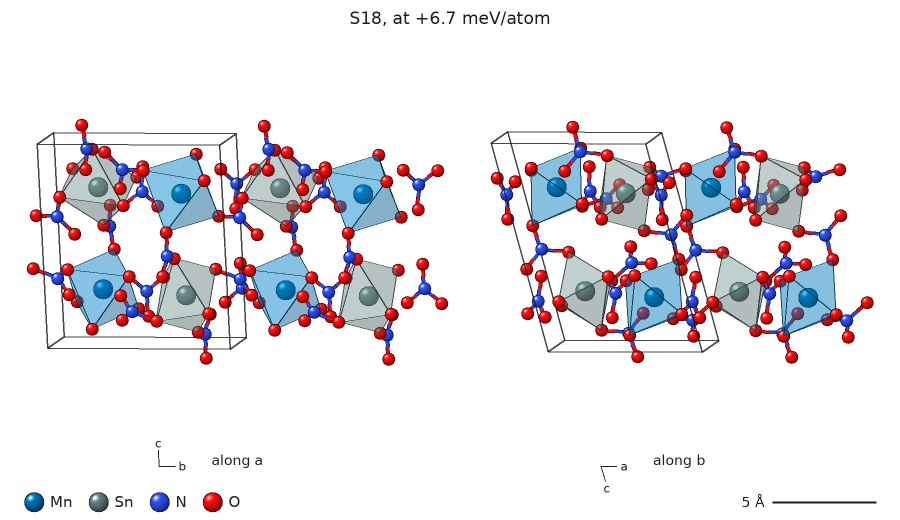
S18, at +6.7 meV/atom, seen along a (left) and along b (right), with its conventional cell outlined. Polyhedra are drawn round Mn and Sn.

S19, with 52 atoms in the cell that was calculated:
P1; a 7.380, b 9.175, c 10.028, α 97.9, β 96.0, γ 92.8
Mn 0.839 0.262 0.246
Mn 0.173 0.742 0.742
Sn 0.677 0.240 0.734
Sn 0.358 0.781 0.258
N 0.964 0.436 0.641
N 0.069 0.733 0.028
N 0.124 0.032 0.276
N 0.460 0.797 0.556
N 0.366 0.044 0.795
N 0.603 0.529 0.252
N 0.624 0.951 0.118
N 0.556 0.223 0.440
N 0.425 0.487 0.746
N 0.967 0.301 0.969
N 0.068 0.567 0.339
N 0.906 0.982 0.720
O 0.026 0.115 0.340
O 0.202 0.938 0.348
O 0.047 0.329 0.613
O 0.565 0.807 0.657
O 0.070 0.310 0.884
O 0.584 0.526 0.369
O 0.538 0.088 0.828
O 0.314 0.940 0.853
O 0.010 0.563 0.622
O 0.292 0.766 0.552
O 0.808 0.428 0.694
O 0.442 0.228 0.347
O 0.683 0.436 0.181
O 0.503 0.193 0.554
O 0.973 0.742 0.119
O 0.150 0.033 0.159
O 0.542 0.634 0.187
O 0.270 0.102 0.715
O 0.446 0.492 0.629
O 0.496 0.386 0.811
O 0.604 0.848 0.030
O 0.017 0.310 0.092
O 0.522 0.821 0.444
O 0.821 0.073 0.647
O 0.224 0.588 0.287
O 0.035 0.438 0.356
O 0.725 0.063 0.117
O 0.790 0.283 0.935
O 0.537 0.952 0.227
O 0.011 0.707 0.907
O 0.918 0.005 0.842
O 0.248 0.750 0.056
O 0.724 0.243 0.436
O 0.338 0.575 0.816
O 0.967 0.878 0.652
O 0.975 0.668 0.368
Mn has 6 O at 2.14–2.21 Å; Sn has 6 O at 2.04–2.09 Å; N has 3 O at 1.19–1.33 Å.
Volume 12.84 Å³/atom. Energy +6.7 meV/atom.
By those neighbours, no two Mn share an anion; no two Sn share an anion; no two N share an anion. All the bonds between cations and anions together form a three-dimensional network.

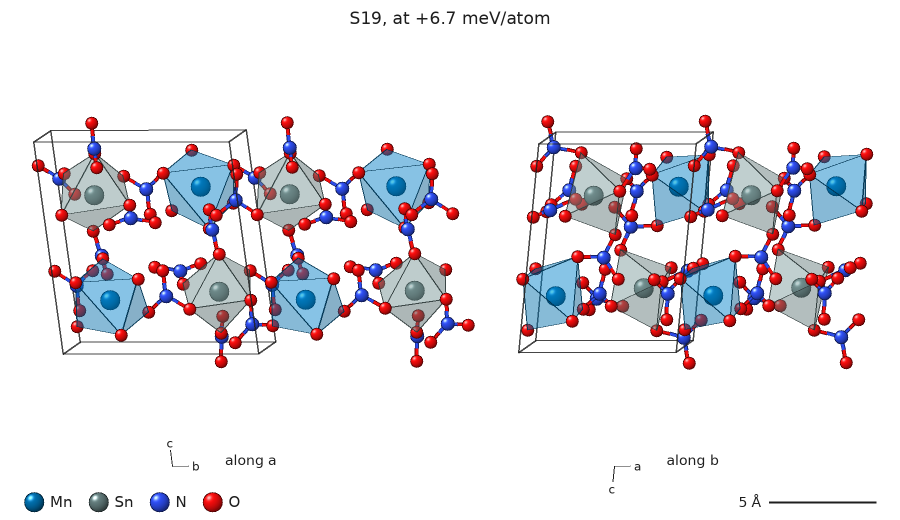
S19, at +6.7 meV/atom, seen along a (left) and along b (right), with its conventional cell outlined. Polyhedra are drawn round Mn and Sn.

S20, with 26 atoms in the cell that was calculated:
P-1; a 6.707, b 7.064, c 7.353, α 72.5, β 80.6, γ 78.1
Mn 1c 0.000 0.500 0.000
Sn 1f 0.500 0.000 0.500
N 2i 0.342 0.779 0.884
N 2i 0.270 0.322 0.689
N 2i 0.835 0.918 0.760
O 2i 0.967 0.973 0.814
O 2i 0.728 0.050 0.632
O 2i 0.383 0.920 0.921
O 2i 0.732 0.783 0.432
O 2i 0.905 0.601 0.256
O 2i 0.734 0.360 0.999
O 2i 0.620 0.233 0.294
O 2i 0.573 0.661 0.266
O 2i 0.207 0.256 0.180
Mn has 6 O at 2.16–2.21 Å; Sn has 6 O at 2.06–2.08 Å; N has 3 O at 1.20–1.32 Å.
Volume 12.43 Å³/atom. Energy +6.7 meV/atom.

S21, with 52 atoms in the cell that was calculated:
P1; a 7.401, b 9.177, c 9.996, α 95.3, β 92.5, γ 92.3
Mn 0.855 0.252 0.231
Mn 0.167 0.746 0.749
Sn 0.663 0.237 0.721
Sn 0.376 0.776 0.263
N 0.880 0.503 0.681
N 0.092 0.740 0.050
N 0.142 0.029 0.274
N 0.463 0.794 0.557
N 0.367 0.035 0.798
N 0.626 0.525 0.250
N 0.645 0.948 0.112
N 0.552 0.210 0.427
N 0.419 0.485 0.742
N 0.958 0.302 0.937
N 0.087 0.551 0.344
N 0.903 0.982 0.718
O 0.036 0.108 0.334
O 0.217 0.934 0.349
O 0.829 0.373 0.623
O 0.561 0.808 0.657
O 0.058 0.319 0.847
O 0.605 0.516 0.368
O 0.532 0.086 0.831
O 0.317 0.929 0.859
O 0.025 0.553 0.643
O 0.296 0.767 0.556
O 0.789 0.564 0.764
O 0.439 0.228 0.341
O 0.706 0.435 0.175
O 0.497 0.189 0.548
O 0.000 0.753 0.148
O 0.179 0.032 0.158
O 0.567 0.634 0.189
O 0.275 0.090 0.715
O 0.445 0.493 0.624
O 0.476 0.375 0.804
O 0.625 0.850 0.024
O 0.011 0.301 0.056
O 0.533 0.811 0.442
O 0.817 0.070 0.642
O 0.249 0.580 0.298
O 0.048 0.418 0.341
O 0.750 0.057 0.108
O 0.783 0.288 0.913
O 0.553 0.947 0.222
O 0.029 0.722 0.933
O 0.918 0.010 0.839
O 0.269 0.745 0.066
O 0.717 0.206 0.410
O 0.341 0.576 0.815
O 0.965 0.875 0.655
O 0.994 0.648 0.385
Mn has 6 O at 2.15–2.23 Å; Sn has 6 O at 2.06–2.09 Å; N has 3 O at 1.20–1.33 Å.
Volume 12.97 Å³/atom. Energy +6.9 meV/atom.

S22, with 52 atoms in the cell that was calculated:
P-1; a 8.179, b 9.653, c 9.664, α 94.9, β 114.7, γ 114.7
Mn 2i 0.009 0.337 0.182
Sn 2i 0.765 0.757 0.257
N 2i 0.203 0.874 0.366
N 2i 0.783 0.793 0.960
N 2i 0.299 0.624 0.124
N 2i 0.700 0.710 0.534
N 2i 0.788 0.463 0.291
N 2i 0.698 0.036 0.211
O 2i 0.331 0.833 0.418
O 2i 0.186 0.956 0.279
O 2i 0.562 0.982 0.242
O 2i 0.906 0.498 0.232
O 2i 0.575 0.675 0.578
O 2i 0.298 0.536 0.209
O 2i 0.781 0.379 0.375
O 2i 0.845 0.679 0.581
O 2i 0.788 0.702 0.056
O 2i 0.448 0.681 0.093
O 2i 0.688 0.791 0.430
O 2i 0.057 0.820 0.416
O 2i 0.660 0.520 0.251
O 2i 0.161 0.657 0.065
O 2i 0.838 0.987 0.251
O 2i 0.099 0.185 0.095
O 2i 0.275 0.860 0.858
O 2i 0.332 0.153 0.070
Mn has 6 O at 2.14–2.23 Å; Sn has 6 O at 2.01–2.13 Å; N has 3 O at 1.19–1.39 Å.
Volume 11.49 Å³/atom. Energy +7.3 meV/atom.

S23, with 52 atoms in the cell that was calculated:
P1; a 7.700, b 8.198, c 10.857, α 76.3, β 83.2, γ 82.2
Mn 0.264 0.759 0.760
Mn 0.755 0.260 0.266
Sn 0.254 0.761 0.262
Sn 0.763 0.259 0.764
N 0.481 0.993 0.319
N 0.795 0.098 0.037
N 0.080 0.106 0.625
N 0.721 0.418 0.494
N 0.029 0.526 0.208
N 0.438 0.408 0.898
N 0.951 0.557 0.764
N 0.310 0.601 0.536
N 0.571 0.605 0.127
N 0.216 0.916 0.989
N 0.541 0.021 0.707
N 0.936 0.916 0.396
O 0.163 0.107 0.525
O 0.987 0.249 0.641
O 0.321 0.983 0.292
O 0.766 0.542 0.421
O 0.154 0.929 0.105
O 0.540 0.268 0.888
O 0.189 0.540 0.231
O 0.927 0.650 0.176
O 0.513 0.139 0.311
O 0.721 0.278 0.468
O 0.581 0.867 0.350
O 0.283 0.474 0.613
O 0.460 0.535 0.810
O 0.356 0.589 0.418
O 0.739 0.974 0.103
O 0.075 0.984 0.718
O 0.332 0.402 0.988
O 0.998 0.378 0.222
O 0.569 0.487 0.224
O 0.475 0.747 0.137
O 0.944 0.603 0.651
O 0.262 0.040 0.916
O 0.662 0.430 0.611
O 0.035 0.773 0.389
O 0.700 0.036 0.733
O 0.439 0.144 0.674
O 0.044 0.611 0.828
O 0.217 0.776 0.962
O 0.855 0.441 0.832
O 0.798 0.233 0.069
O 0.942 0.032 0.299
O 0.865 0.090 0.920
O 0.304 0.743 0.560
O 0.654 0.599 0.027
O 0.847 0.923 0.493
O 0.511 0.873 0.721
Mn has 6 O at 2.17–2.22 Å; Sn has 6 O at 2.05–2.08 Å; N has 3 O at 1.20–1.32 Å.
Volume 12.63 Å³/atom. Energy +7.4 meV/atom.

S24, with 26 atoms in the cell that was calculated:
P1; a 6.699, b 7.229, c 7.487, α 71.7, β 79.6, γ 74.1
Mn 0.510 0.011 0.470
Sn 0.997 0.492 0.975
N 0.339 0.425 0.214
N 0.849 0.271 0.354
N 0.748 0.799 0.179
N 0.120 0.850 0.697
N 0.668 0.575 0.712
N 0.277 0.223 0.753
O 0.569 0.878 0.236
O 0.905 0.808 0.228
O 0.451 0.484 0.280
O 0.045 0.934 0.818
O 0.210 0.925 0.542
O 0.429 0.081 0.743
O 0.542 0.525 0.653
O 0.778 0.440 0.843
O 0.227 0.554 0.082
O 0.110 0.665 0.721
O 0.321 0.248 0.260
O 0.770 0.141 0.470
O 0.222 0.247 0.923
O 0.894 0.404 0.392
O 0.886 0.261 0.179
O 0.752 0.704 0.053
O 0.184 0.332 0.621
O 0.701 0.747 0.658
Mn has 6 O at 2.18–2.21 Å; Sn has 6 O at 2.06–2.09 Å; N has 3 O at 1.20–1.32 Å.
Volume 12.67 Å³/atom. Energy +7.4 meV/atom.

S44, with 26 atoms in the cell that was calculated:
P1; a 6.903, b 7.495, c 7.715, α 69.9, β 68.2, γ 69.7
Mn 0.368 0.557 0.546
Sn 0.978 0.011 0.998
N 0.704 0.319 0.764
N 0.665 0.808 0.325
N 0.925 0.763 0.794
N 0.243 0.689 0.226
N 0.296 0.187 0.664
N 0.209 0.169 0.139
O 0.218 0.261 0.234
O 0.169 0.345 0.701
O 0.122 0.768 0.358
O 0.405 0.555 0.247
O 0.231 0.028 0.745
O 0.125 0.715 0.756
O 0.825 0.253 0.629
O 0.725 0.969 0.249
O 0.820 0.707 0.739
O 0.821 0.885 0.906
O 0.475 0.825 0.430
O 0.529 0.445 0.763
O 0.747 0.266 0.927
O 0.785 0.652 0.296
O 0.361 0.063 0.044
O 0.204 0.743 0.063
O 0.477 0.180 0.557
O 0.011 0.183 0.135
Mn has 6 O at 2.12–2.43 Å; Sn has 6 O at 2.03–2.10 Å; N has 3 O at 1.20–1.35 Å.
Volume 12.96 Å³/atom. Energy +8.9 meV/atom.
By those neighbours, no two Mn share an anion; no two Sn share an anion; no two N share an anion. All the bonds between cations and anions together form a three-dimensional network.

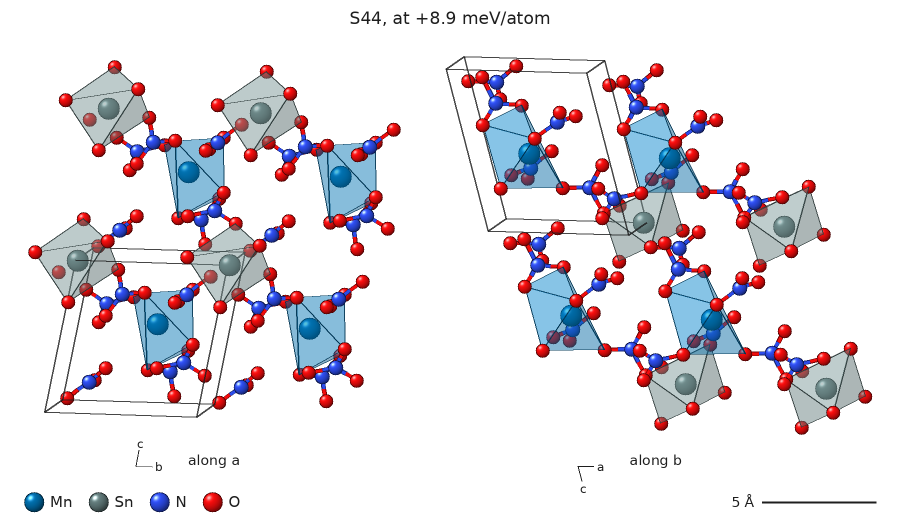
S44, at +8.9 meV/atom, seen along a (left) and along b (right), with its conventional cell outlined. Polyhedra are drawn round Mn and Sn.

The lowest state's formation energy from the elements is -0.468 eV per atom. It lies at +17.2 meV/atom against the lowest mixture of the competing phases that were tried. At 0 K in this potential, MnSnN6O18 is unstable against decomposition into SnO2, N2O5 and MnN2O6. In this potential, at 100 K MnSnN6O18 is unstable, and would split into MnN2O6, SnO2, N2 gas and O2 gas; at 200, 300, 450 and 600 K it is unstable, and would split into MnO2, SnO2, N2 gas and O2 gas; at 750 and 900 K it is unstable, and would split into Mn2O3, SnO2, N2 gas and O2 gas.
